# Raman spectrum: CaTi2V4O15, polymorph S12

The nominal charges in CaTi2V4O15 are Ca +2, Ti +4, V +5 and O -2.

## The Raman tensors

A vibration scatters light if it changes the polarisability. The modes are from r²SCAN+rVV10. Third-order perturbation theory in r²SCAN, in our DFT code, gives how a shift of each atom changes the cell's polarisability. It bounds its own error by the change between its k-meshes and by a sum rule.

It returned these slopes of the polarisability in Å², for a shift of each atom along each axis, and 0.221 Å² as the bound on any one's error. They were then made to sum to zero over the atoms, and averaged over the symmetry.

| Atom | Shift | xx | yy | zz | yz | xz | xy |
| --- | --- | --- | --- | --- | --- | --- | --- |
| O1 | x | -1.5489 | 1.2953 | -0.4545 | -1.7368 | 0.6367 | -4.9332 |
| O1 | y | 0.6821 | -8.8118 | 1.7184 | 7.6841 | -0.9670 | 7.8849 |
| O1 | z | -1.8247 | 8.6404 | 1.5046 | -5.5602 | 1.9127 | -5.1202 |
| O2 | x | 2.3547 | 4.1888 | 2.5690 | -0.8149 | -3.5964 | 1.2565 |
| O2 | y | 4.2097 | 3.7920 | 2.4797 | -3.9099 | -0.3196 | 2.4007 |
| O2 | z | -11.3011 | -7.7503 | -16.2595 | 2.9113 | 1.5262 | 0.1234 |
| O3 | x | -2.3547 | -4.1888 | -2.5690 | -0.8149 | 3.5964 | 1.2565 |
| O3 | y | 4.2097 | 3.7920 | 2.4797 | 3.9099 | -0.3196 | -2.4007 |
| O3 | z | 11.3011 | 7.7503 | 16.2595 | 2.9113 | -1.5262 | 0.1234 |
| O4 | x | 4.6905 | 0.2525 | 0.5757 | -1.0144 | 0.0474 | 1.0896 |
| O4 | y | -0.5301 | -0.3843 | -0.3172 | 0.7079 | -0.0774 | 0.9690 |
| O4 | z | -4.1563 | 0.5476 | -4.1369 | 0.3359 | -1.3959 | -0.8944 |
| O5 | x | 1.5489 | -1.2953 | 0.4545 | -1.7368 | -0.6367 | -4.9332 |
| O5 | y | 0.6821 | -8.8118 | 1.7184 | -7.6841 | -0.9670 | -7.8849 |
| O5 | z | 1.8247 | -8.6404 | -1.5046 | -5.5602 | -1.9127 | -5.1202 |
| O6 | x | 2.3982 | 0.5046 | 0.0685 | 2.1233 | -0.6020 | 5.1686 |
| O6 | y | 1.3708 | 8.9737 | 1.7964 | -7.1245 | 2.6071 | -6.6555 |
| O6 | z | 3.9087 | -3.9711 | -0.3017 | 5.6666 | -3.0009 | 4.7811 |
| O7 | x | 0.0000 | 0.0000 | 0.0000 | 1.5888 | 0.0000 | -0.2859 |
| O7 | y | 2.6556 | 2.3633 | 0.4911 | 0.0000 | -0.2581 | 0.0000 |
| O7 | z | 0.0000 | 0.0000 | 0.0000 | -0.9291 | 0.0000 | -0.1101 |
| O8 | x | -4.6905 | -0.2525 | -0.5757 | -1.0144 | -0.0474 | 1.0896 |
| O8 | y | -0.5301 | -0.3843 | -0.3172 | -0.7079 | -0.0774 | -0.9690 |
| O8 | z | 4.1563 | -0.5476 | 4.1369 | 0.3359 | 1.3959 | -0.8944 |
| O9 | x | -30.7994 | -1.6062 | -4.9356 | -0.4659 | 5.6278 | 0.3573 |
| O9 | y | -0.6808 | -0.4586 | -2.0657 | 0.1101 | -0.5158 | -3.4145 |
| O9 | z | 0.6398 | -1.8882 | -7.7244 | -1.4720 | -4.7235 | 0.3471 |
| O10 | x | 30.7994 | 1.6062 | 4.9356 | -0.4659 | -5.6278 | 0.3573 |
| O10 | y | -0.6808 | -0.4586 | -2.0657 | -0.1101 | -0.5158 | 3.4145 |
| O10 | z | -0.6398 | 1.8882 | 7.7244 | -1.4720 | 4.7235 | 0.3471 |
| O11 | x | 0.9344 | 4.8762 | 1.0729 | 2.1623 | 2.1876 | 1.5303 |
| O11 | y | -0.4282 | 9.1108 | 1.0328 | 8.2691 | 0.4163 | 1.5905 |
| O11 | z | 0.5559 | 5.2544 | 1.7687 | 7.2439 | 1.8267 | -0.2255 |
| O12 | x | -0.7868 | -0.8470 | -1.2846 | -1.4365 | -1.8106 | -2.4030 |
| O12 | y | -2.0809 | -3.2958 | -2.4651 | -4.4579 | -0.5138 | -1.8089 |
| O12 | z | 3.1557 | 4.0459 | 0.0521 | -7.7138 | -2.2434 | 0.9133 |
| O13 | x | -2.3982 | -0.5046 | -0.0685 | 2.1233 | 0.6020 | 5.1686 |
| O13 | y | 1.3708 | 8.9737 | 1.7964 | 7.1245 | 2.6071 | 6.6555 |
| O13 | z | -3.9087 | 3.9711 | 0.3017 | 5.6666 | 3.0009 | 4.7811 |
| O14 | x | -0.9344 | -4.8762 | -1.0729 | 2.1623 | -2.1876 | 1.5303 |
| O14 | y | -0.4282 | 9.1108 | 1.0328 | -8.2691 | 0.4163 | -1.5905 |
| O14 | z | -0.5559 | -5.2544 | -1.7687 | 7.2439 | -1.8267 | -0.2255 |
| O15 | x | 0.7868 | 0.8470 | 1.2846 | -1.4365 | 1.8106 | -2.4030 |
| O15 | y | -2.0809 | -3.2958 | -2.4651 | 4.4579 | -0.5138 | 1.8089 |
| O15 | z | -3.1557 | -4.0459 | -0.0521 | -7.7138 | 2.2434 | 0.9133 |
| Ca1 | x | 0.0000 | 0.0000 | 0.0000 | 0.5133 | 0.0000 | -0.2314 |
| Ca1 | y | -2.5052 | -0.3523 | 3.1413 | 0.0000 | 0.9474 | 0.0000 |
| Ca1 | z | 0.0000 | 0.0000 | 0.0000 | 0.4259 | 0.0000 | -0.1764 |
| Ti1 | x | 21.0514 | 3.8925 | 0.3126 | -1.3997 | -7.7859 | -0.8762 |
| Ti1 | y | -2.3145 | -2.3876 | -1.4007 | -4.1378 | 0.6780 | 9.0607 |
| Ti1 | z | -12.1197 | -0.1952 | -5.0907 | 1.3203 | 6.0011 | -2.8289 |
| Ti2 | x | -21.0514 | -3.8925 | -0.3126 | -1.3997 | 7.7859 | -0.8762 |
| Ti2 | y | -2.3145 | -2.3876 | -1.4007 | 4.1378 | 0.6780 | -9.0607 |
| Ti2 | z | 12.1197 | 0.1952 | 5.0907 | 1.3203 | -6.0011 | -2.8289 |
| V1 | x | 2.8670 | 9.3732 | 4.0278 | 0.0155 | 3.4981 | -1.3913 |
| V1 | y | -1.9593 | -7.6015 | -1.8862 | 8.7610 | 0.2951 | 4.2779 |
| V1 | z | -5.9813 | 0.4726 | -4.7755 | -5.0424 | 2.1984 | 0.1668 |
| V2 | x | 13.6934 | -1.3324 | 2.4338 | 1.5160 | -3.4938 | 0.4600 |
| V2 | y | 1.6561 | 0.0577 | -0.7086 | -12.6345 | -1.9476 | -9.7245 |
| V2 | z | 8.2123 | -16.4220 | -0.1421 | 2.5619 | -5.2257 | 2.8806 |
| V3 | x | -2.8670 | -9.3732 | -4.0278 | 0.0155 | -3.4981 | -1.3913 |
| V3 | y | -1.9593 | -7.6015 | -1.8862 | -8.7610 | 0.2951 | -4.2779 |
| V3 | z | 5.9813 | -0.4726 | 4.7755 | -5.0424 | -2.1984 | 0.1668 |
| V4 | x | -13.6934 | 1.3324 | -2.4338 | 1.5160 | 3.4938 | 0.4600 |
| V4 | y | 1.6561 | 0.0577 | -0.7086 | 12.6345 | -1.9476 | 9.7245 |
| V4 | z | -8.2123 | 16.4220 | 0.1421 | 2.5619 | 5.2257 | 2.8806 |

Summing over the atoms with a mode's eigenvector, over the roots of the masses, gives its Raman tensor, in Å²/√amu. A degenerate mode has one for each partner.

| cm⁻¹ | Symmetry | xx | yy | zz | yz | xz | xy |
| --- | --- | --- | --- | --- | --- | --- | --- |
| 83.0 | B | 0.000 | 0.000 | 0.000 | 0.431 | 0.000 | -0.541 |
| 88.3 | A | -0.062 | 0.078 | -0.634 | 0.000 | 0.025 | 0.000 |
| 97.1 | B | 0.000 | 0.000 | 0.000 | 0.127 | 0.000 | -0.259 |
| 103.0 | A | 0.489 | 0.270 | 0.757 | 0.000 | 0.108 | 0.000 |
| 113.4 | A | 0.299 | -0.279 | -0.051 | 0.000 | -0.078 | 0.000 |
| 126.3 | A | 0.602 | -0.115 | -0.602 | 0.000 | 0.235 | 0.000 |
| 129.4 | B | 0.000 | 0.000 | 0.000 | -0.028 | 0.000 | -0.126 |
| 131.4 | B | 0.000 | 0.000 | 0.000 | -0.363 | 0.000 | 0.289 |
| 144.2 | B | 0.000 | 0.000 | 0.000 | -0.229 | 0.000 | -0.079 |
| 150.7 | A | -0.848 | 0.175 | -0.297 | 0.000 | 0.419 | 0.000 |
| 157.1 | A | -0.049 | -0.188 | -0.191 | 0.000 | 0.124 | 0.000 |
| 165.9 | B | 0.000 | 0.000 | 0.000 | -0.020 | 0.000 | 0.376 |
| 181.0 | A | -0.777 | -0.073 | -0.162 | 0.000 | 0.678 | 0.000 |
| 186.5 | B | 0.000 | 0.000 | 0.000 | 0.208 | 0.000 | -0.289 |
| 206.7 | B | 0.000 | 0.000 | 0.000 | -0.082 | 0.000 | 0.169 |
| 214.2 | B | 0.000 | 0.000 | 0.000 | -0.798 | 0.000 | 1.442 |
| 214.8 | A | -0.795 | 0.003 | 0.537 | 0.000 | -0.453 | 0.000 |
| 221.9 | A | 0.646 | 0.080 | 0.210 | 0.000 | 0.255 | 0.000 |
| 225.3 | B | 0.000 | 0.000 | 0.000 | -0.239 | 0.000 | 0.337 |
| 241.5 | B | 0.000 | 0.000 | 0.000 | 0.053 | 0.000 | -0.204 |
| 246.9 | A | 1.193 | 1.236 | 0.520 | 0.000 | 0.108 | 0.000 |
| 251.1 | A | 0.402 | 0.463 | 0.640 | 0.000 | 0.386 | 0.000 |
| 257.7 | B | 0.000 | 0.000 | 0.000 | -0.398 | 0.000 | 0.556 |
| 264.2 | A | -2.161 | -1.120 | -0.874 | 0.000 | 0.774 | 0.000 |
| 276.6 | A | 0.412 | -0.073 | 0.337 | 0.000 | 0.613 | 0.000 |
| 279.6 | B | 0.000 | 0.000 | 0.000 | 0.068 | 0.000 | 0.223 |
| 297.8 | B | 0.000 | 0.000 | 0.000 | -0.415 | 0.000 | 0.046 |
| 307.8 | A | 3.440 | -0.273 | -0.117 | 0.000 | -1.541 | 0.000 |
| 319.1 | A | 0.109 | 0.435 | -0.388 | 0.000 | -0.086 | 0.000 |
| 322.6 | B | 0.000 | 0.000 | 0.000 | 0.147 | 0.000 | 0.760 |
| 335.8 | B | 0.000 | 0.000 | 0.000 | 0.220 | 0.000 | -0.686 |
| 340.8 | A | 0.373 | -1.565 | -2.114 | 0.000 | -0.920 | 0.000 |
| 345.3 | B | 0.000 | 0.000 | 0.000 | -0.785 | 0.000 | 0.792 |
| 355.9 | A | -1.237 | -0.267 | 0.145 | 0.000 | 0.131 | 0.000 |
| 357.1 | A | -1.992 | -0.737 | -1.158 | 0.000 | 0.266 | 0.000 |
| 357.3 | B | 0.000 | 0.000 | 0.000 | 0.882 | 0.000 | -0.556 |
| 366.8 | B | 0.000 | 0.000 | 0.000 | -0.945 | 0.000 | 1.381 |
| 376.4 | B | 0.000 | 0.000 | 0.000 | -0.088 | 0.000 | 0.047 |
| 384.0 | A | 3.076 | 0.861 | -1.166 | 0.000 | -1.998 | 0.000 |
| 411.3 | B | 0.000 | 0.000 | 0.000 | 0.217 | 0.000 | 0.714 |
| 416.7 | A | 4.324 | -0.267 | -0.017 | 0.000 | -1.714 | 0.000 |
| 423.0 | B | 0.000 | 0.000 | 0.000 | -1.440 | 0.000 | -2.876 |
| 423.1 | A | -1.636 | 1.760 | -0.813 | 0.000 | 0.011 | 0.000 |
| 430.4 | A | 0.198 | 0.556 | 0.356 | 0.000 | -0.135 | 0.000 |
| 434.2 | B | 0.000 | 0.000 | 0.000 | 2.879 | 0.000 | -0.481 |
| 457.7 | A | 4.120 | -0.668 | 0.309 | 0.000 | -1.744 | 0.000 |
| 559.3 | B | 0.000 | 0.000 | 0.000 | 0.086 | 0.000 | 0.071 |
| 572.6 | A | -1.045 | 0.973 | -1.116 | 0.000 | 0.137 | 0.000 |
| 655.2 | B | 0.000 | 0.000 | 0.000 | 0.134 | 0.000 | -0.238 |
| 714.9 | A | 0.724 | 0.667 | -0.737 | 0.000 | -0.592 | 0.000 |
| 724.2 | B | 0.000 | 0.000 | 0.000 | 3.214 | 0.000 | 1.323 |
| 736.1 | A | -0.443 | -1.291 | -0.420 | 0.000 | -0.254 | 0.000 |
| 753.8 | A | -0.442 | 1.079 | -0.428 | 0.000 | -0.357 | 0.000 |
| 754.1 | B | 0.000 | 0.000 | 0.000 | 0.239 | 0.000 | -0.484 |
| 760.4 | B | 0.000 | 0.000 | 0.000 | 5.842 | 0.000 | 4.538 |
| 835.7 | A | -7.280 | 2.601 | -1.304 | 0.000 | 1.330 | 0.000 |
| 862.4 | B | 0.000 | 0.000 | 0.000 | -1.596 | 0.000 | 0.354 |
| 913.2 | A | -4.169 | 1.318 | -1.349 | 0.000 | 0.742 | 0.000 |
| 938.4 | B | 0.000 | 0.000 | 0.000 | 0.614 | 0.000 | 0.028 |
| 985.4 | B | 0.000 | 0.000 | 0.000 | -0.136 | 0.000 | 0.323 |
| 987.1 | A | -2.535 | -5.305 | 0.140 | 0.000 | -1.294 | 0.000 |
| 990.2 | A | -5.658 | -5.429 | -6.054 | 0.000 | 0.407 | 0.000 |
| 1030.5 | B | 0.000 | 0.000 | 0.000 | -1.402 | 0.000 | -0.085 |

## The lines of a powder

A powder sees only a tensor's mean a and its anisotropy γ, summed in squares over any partners. The activity, here for each primitive cell, is 45a² + 7γ², and the depolarisation ratio is 3γ²/(45a² + 4γ²), which is 0.75 unless the mode keeps the whole symmetry. For the strongest line, at 760 cm⁻¹ (B), a² = 0.0000 and γ² = 164.1679 Å⁴/amu, so 45a² + 7γ² = 1149.18. A line's area is the activity times (ν₀ − ν)⁴ (n + 1)/ν, where ν₀ is the laser's 18,797 cm⁻¹ and n is the mode's occupation, here 0.027 at 300 K. These modes include polar ones. Light that is sent straight back makes a wave along its own path, whose field mixes those modes and moves some of their scattering to other frequencies. So the waves were found for 300 directions, and each one's scattering was shared among the modes that it is made of, with a weight of 1/(1 + (Δ/15 cm⁻¹)⁴) for its distance Δ from each. That usually lowers a polar line's activity, and mixing can raise it. The depolarisation ratios are those of the plain tensors. For this line the activity that is seen becomes 1011.38. As the share of the light that is sent straight back, this line's is 270 × 10⁻⁹ per cm and steradian.

| cm⁻¹ | Symmetry | a² | γ² | Activity (Å⁴/amu) | Activity seen | Depolarisation | Area (strongest = 100) | Kinetic energy and motion |
| --- | --- | --- | --- | --- | --- | --- | --- | --- |
| 83.0 | B | 0 | 1.44 | 10.1 | 9.87 | 0.75 | 30.7 | O 56%, V 27%, Ti 17% |
| 88.3 | A | 0.0424 | 0.429 | 4.91 | 5.31 | 0.36 | 14.8 | O 87% |
| 97.1 | B | 0 | 0.250 | 1.75 | 1.78 | 0.75 | 4.2 | O 75%, V 17% |
| 103.0 | A | 0.255 | 0.213 | 13.0 | 12.7 | 0.05 | 26.8 | O 67%, V 29% |
| 113.4 | A | 0.0001 | 0.272 | 1.91 | 1.93 | 0.75 | 3.4 | O 44%, V 36% |
| 126.3 | A | 0.0015 | 1.26 | 8.92 | 8.93 | 0.74 | 13.1 | O 60%, V 36% |
| 129.4 | B | 0 | 0.0501 | 0.351 | 0.929 | 0.75 | 1.3 | O 63%, Ti 17% |
| 131.4 | B | 0 | 0.645 | 4.52 | 4.23 | 0.75 | 5.8 | O 67%, V 25% |
| 144.2 | B | 0 | 0.175 | 1.23 | 2.19 | 0.75 | 2.6 | O 45%, Ti 33%, Ca 16% |
| 150.7 | A | 0.105 | 1.31 | 13.9 | 12.6 | 0.40 | 13.6 | O 85% |
| 157.1 | A | 0.0203 | 0.0654 | 1.37 | 1.59 | 0.17 | 1.6 | O 36%, Ca 31%, V 19% |
| 165.9 | B | 0 | 0.426 | 2.98 | 2.71 | 0.75 | 2.5 | O 78% |
| 181.0 | A | 0.114 | 1.82 | 17.9 | 17.9 | 0.44 | 14.1 | O 70% |
| 186.5 | B | 0 | 0.381 | 2.66 | 2.75 | 0.75 | 2.1 | O 67%, V 16% |
| 206.7 | B | 0 | 0.106 | 0.743 | 3.96 | 0.75 | 2.5 | O 37%, Ca 33%, Ti 16% |
| 214.2 | B | 0 | 8.15 | 57.1 | 54.5 | 0.75 | 32.7 | Ti 49%, O 45% |
| 214.8 | A | 0.0072 | 1.97 | 14.1 | 13.4 | 0.72 | 8.0 | O 75% |
| 221.9 | A | 0.0973 | 0.458 | 7.58 | 5.30 | 0.22 | 3.0 | O 81% |
| 225.3 | B | 0 | 0.513 | 3.59 | 3.87 | 0.75 | 2.1 | O 49%, Ca 39% |
| 241.5 | B | 0 | 0.133 | 0.929 | 4.12 | 0.75 | 2.0 | O 70%, Ca 20% |
| 246.9 | A | 0.966 | 0.518 | 47.1 | 16.4 | 0.03 | 7.8 | O 55%, Ti 31% |
| 251.1 | A | 0.252 | 0.492 | 14.8 | 32.3 | 0.11 | 15.0 | O 65%, V 18% |
| 257.7 | B | 0 | 1.40 | 9.80 | 12.0 | 0.75 | 5.4 | O 66%, V 25% |
| 264.2 | A | 1.92 | 3.20 | 109 | 99.9 | 0.10 | 43.0 | O 61%, V 26% |
| 276.6 | A | 0.0507 | 1.33 | 11.6 | 8.88 | 0.52 | 3.6 | O 74%, Ti 15% |
| 279.6 | B | 0 | 0.163 | 1.14 | 2.55 | 0.75 | 1.0 | O 68%, V 18% |
| 297.8 | B | 0 | 0.524 | 3.66 | 7.86 | 0.75 | 2.8 | O 64%, V 19% |
| 307.8 | A | 1.03 | 20.4 | 189 | 141 | 0.48 | 47.9 | O 61%, V 28% |
| 319.1 | A | 0.0027 | 0.537 | 3.88 | 22.3 | 0.71 | 7.2 | O 81% |
| 322.6 | B | 0 | 1.80 | 12.6 | 12.2 | 0.75 | 3.9 | O 90% |
| 335.8 | B | 0 | 1.56 | 10.9 | 23.0 | 0.75 | 6.9 | O 72%, V 25% |
| 340.8 | A | 1.21 | 7.66 | 108 | 76.5 | 0.27 | 22.4 | O 69%, Ti 22% |
| 345.3 | B | 0 | 3.73 | 26.1 | 34.2 | 0.75 | 9.8 | O 87% |
| 355.9 | A | 0.205 | 1.56 | 20.2 | 17.8 | 0.30 | 4.9 | O 92% |
| 357.1 | A | 1.68 | 1.44 | 85.6 | 62.8 | 0.05 | 17.2 | O 74%, V 17% |
| 357.3 | B | 0 | 3.26 | 22.8 | 33.1 | 0.75 | 9.1 | O 86% |
| 366.8 | B | 0 | 8.40 | 58.8 | 60.0 | 0.75 | 15.8 | O 80% |
| 376.4 | B | 0 | 0.0299 | 0.209 | 30.9 | 0.75 | 7.8 | O 69%, V 25% |
| 384.0 | A | 0.853 | 25.5 | 217 | 127 | 0.54 | 31.3 | O 81% |
| 411.3 | B | 0 | 1.67 | 11.7 | 88.3 | 0.75 | 19.7 | O 64%, Ti 24% |
| 416.7 | A | 1.81 | 28.8 | 283 | 147 | 0.44 | 32.3 | O 76% |
| 423.0 | B | 0 | 31.0 | 217 | 156 | 0.75 | 33.6 | O 77%, Ti 16% |
| 423.1 | A | 0.0526 | 9.41 | 68.3 | 115 | 0.71 | 24.7 | O 86% |
| 430.4 | A | 0.137 | 0.152 | 7.21 | 55.8 | 0.07 | 11.7 | O 80% |
| 434.2 | B | 0 | 25.5 | 179 | 110 | 0.75 | 22.8 | O 80% |
| 457.7 | A | 1.57 | 28.3 | 269 | 268 | 0.46 | 51.5 | Ti 65%, O 34% |
| 559.3 | B | 0 | 0.0372 | 0.260 | 0.253 | 0.75 | 0.0 | V 51%, O 44% |
| 572.6 | A | 0.157 | 4.28 | 37.0 | 37.0 | 0.53 | 5.3 | V 52%, O 46% |
| 655.2 | B | 0 | 0.224 | 1.57 | 1.39 | 0.75 | 0.2 | O 82%, V 16%; stretches V–O |
| 714.9 | A | 0.0475 | 3.11 | 23.9 | 27.9 | 0.64 | 3.0 | O 68%, V 29%; stretches V–O |
| 724.2 | B | 0 | 36.2 | 254 | 216 | 0.75 | 22.7 | O 64%, V 34%; stretches V–O |
| 736.1 | A | 0.516 | 0.934 | 29.7 | 64.0 | 0.10 | 6.6 | O 64%, V 34%; stretches V–O |
| 753.8 | A | 0.0049 | 2.67 | 18.9 | 38.4 | 0.73 | 3.8 | O 64%, V 34%; stretches V–O |
| 754.1 | B | 0 | 0.873 | 6.11 | 68.0 | 0.75 | 6.8 | O 67%, V 32%; stretches V–O |
| 760.4 | B | 0 | 164 | 1149 | 1011 | 0.75 | 100.0 | O 65%, V 34%; stretches V–O |
| 835.7 | A | 3.98 | 79.6 | 736 | 661 | 0.48 | 58.0 | O 66%, V 31%; stretches V–O |
| 862.4 | B | 0 | 8.01 | 56.1 | 29.8 | 0.75 | 2.5 | O 82%, V 17%; stretches V–O |
| 913.2 | A | 1.96 | 24.2 | 258 | 220 | 0.39 | 17.3 | O 88%; stretches V–O |
| 938.4 | B | 0 | 1.13 | 7.94 | 17.7 | 0.75 | 1.3 | O 92%; stretches V–O |
| 985.4 | B | 0 | 0.368 | 2.58 | 176 | 0.75 | 12.5 | O 84%, V 15%; stretches V–O |
| 987.1 | A | 6.59 | 27.3 | 487 | 504 | 0.20 | 35.8 | O 89%; stretches V–O |
| 990.2 | A | 32.6 | 0.797 | 1475 | 969 | 0.00 | 68.7 | O 80%, V 20%; stretches V–O |
| 1030.5 | B | 0 | 5.92 | 41.4 | 41.6 | 0.75 | 2.8 | O 81%, V 16%; stretches V–O |

The Raman tensors are static ones, which hold for a laser well below the crystal's electronic transitions. On its k-mesh, r²SCAN+rVV10 gives a gap of 2.88 eV and a smallest direct gap of 2.95 eV. The r²SCAN run for the field gives a gap of 2.88 eV on its own mesh. HSE06 gives 3.96 eV, on the mesh of its run in a field. The laser's 2.33 eV is 0.55 eV below the smallest calculated gap, where the approach to resonance can already strengthen some lines more than others.

These gaps are only a guide to where absorption starts, since semilocal functionals tend to make gaps too small, a k-mesh can miss the band edges, and excitons are left out. The modes' frequencies and symmetries don't depend on the laser, but the strengths are those of scattering far from resonance, and a spectrum measured with this laser may have different ones.

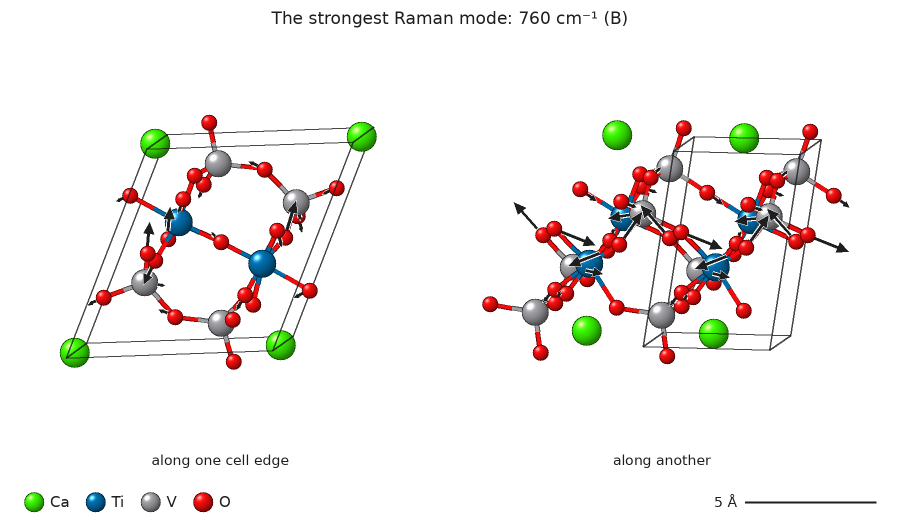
The strongest Raman mode of polymorph S12 of CaTi2V4O15, at 760 cm⁻¹ (B). Its kinetic energy and motion: O 65%, V 34%; stretches V–O. The arrows give the atoms' displacements, much enlarged and seen along two edges of the cell. Those under 15% of the largest are left out.

With each line a Lorentzian of 6 cm⁻¹, an assumed width, the spectrum's peaks are as follows, in % of the tallest.

| cm⁻¹ | Height |
| --- | --- |
| 83 | 34.7 |
| 103 | 29.1 |
| 113 | 7.2 |
| 126 | 16.3 |
| 151 | 15.0 |
| 166 | 4.3 |
| 181 | 15.3 |
| 214 | 41.3 |
| 251 | 21.3 |
| 264 | 44.8 |
| 276 | 7.7 |
| 308 | 48.8 |
| 319 | 13.3 |
| 341 | 29.1 |
| 357 | 33.8 |
| 367 | 20.9 |
| 377 | 15.2 |
| 384 | 33.9 |
| 417 | 48.7 |
| 423 | 67.9 |
| 434 | 33.5 |
| 458 | 51.8 |
| 572 | 5.3 |
| 655 | 0.4 |
| 724 | 23.7 |
| 736 | 9.7 |
| 760 | 100.0 |
| 836 | 57.1 |
| 862 | 3.4 |
| 913 | 17.2 |
| 938 | 2.1 |
| 990 | 89.2 |
| 1030 | 3.4 |

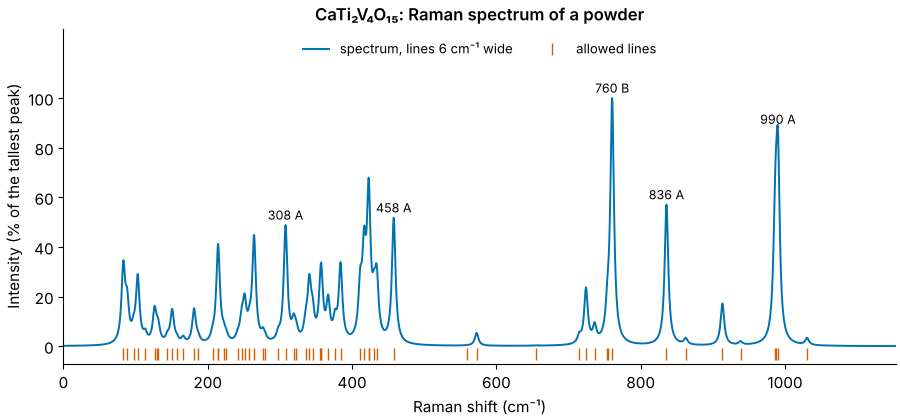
The Stokes Raman spectrum of a powder of polymorph S12 of CaTi2V4O15, for a laser at 532 nm and 300 K, with resonance left out, with an assumed width of 6 cm⁻¹. The ticks mark every real line that symmetry allows.

## Error bars

The program's bound of 0.221 Å² is 1% of the largest slope, 30.8 Å². An area goes as a slope's square, so the strongest lines' areas are within about 2%, and weak lines' less well.

The error bars are numerical, and rounded up. They leave out the functional's own error, which is usually the larger, and all effects of temperature.

```
Our DFT code, r²SCAN, the Raman tensors by third-order perturbation theory: 22 atoms (C2 at rest), 5×3×3 k-points, 500 eV, 3.5 min on one NVIDIA H100 GPU
```

## Limits

The polarisability is the static one. Widths are assumed, and overtones and longitudinal lines are left out.
